# The search for the structures of K2Tl2Ag2Sn9Au3Cl27

The nominal charges in K2Tl2Ag2Sn9Au3Cl27 are K +1, Tl +1, Ag +1, Sn +2, Au +1 and Cl -1. A search relaxed 34260 starts, in cells of up to 45 atoms, and found 3833 distinct states, numbered from the lowest. These energies come from a learned interatomic potential, not from DFT, and are for static structures at zero pressure. They are in meV per atom above the lowest state. A structure is given by its space group, its conventional cell in Å and degrees, and one atom of each site, with its Wyckoff position and fractional coordinates. Wave vectors and meshes refer to the primitive cell that was calculated, which isn't always the one printed. An atom's neighbours are those within 1.2 times the distance of its nearest, with each distance scaled by the two atoms' covalent radii, and any within the sum of those radii.

## The course of the search

Of the states, 55 lie within 5 meV/atom of the lowest, 155 within 10, 1385 within 25, 3375 within 50 and 3833 within 100. After the first search, 3 more lineages each began from starts of their own, and then all were merged. Before the merger the first search ended at +0.9 meV/atom, and the others at +4.7, +7.7 and +12.7. No start reached the lowest state directly: it came from changing or reordering another, so a lower state may well exist. Within 50 meV/atom of it, starts reached 3353 states, 2788 of them only once and 122 twice. By the Chao1 estimate about 31586 more in that range were missed.

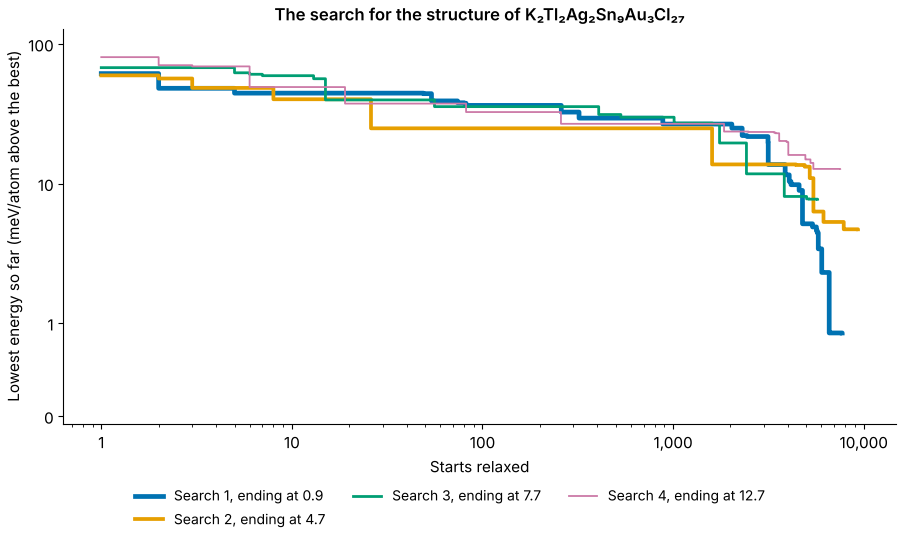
The lowest energy against the number of starts in 4 independent searches, which ended at 0.9, 4.7, 7.7 and 12.7 meV/atom above the lowest state. They were then merged, and 3,960 more starts, not shown, lowered it by 0.2 meV/atom. The energy axis is linear up to 1 meV/atom and logarithmic above.

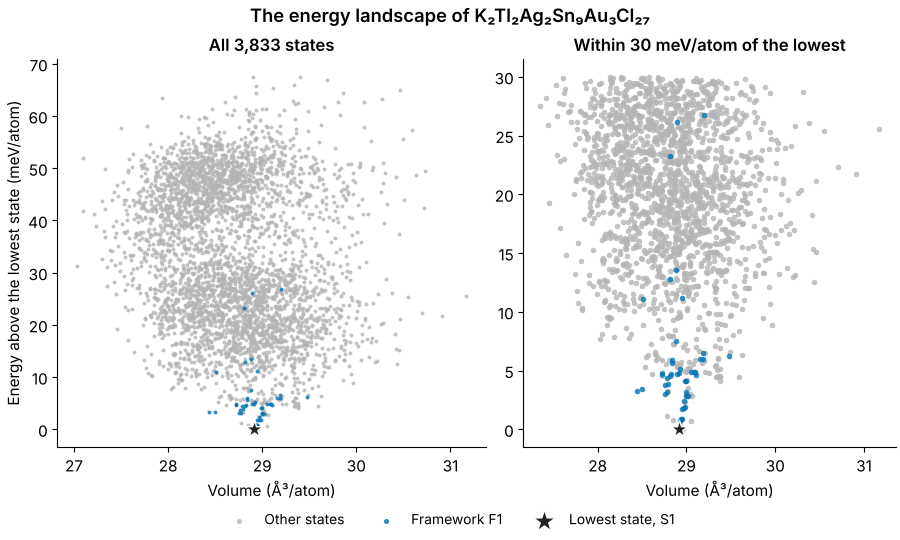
The energy and volume of the 3,833 states that the search relaxed fully, of which 1,892 lie within 30 meV/atom of the lowest. The lowest, S1, has space group P1 and 28.91 Å³/atom. Only the lower starts were followed to the end, so high states are under-counted. A framework's colour marks any state that loosely matches its geometry, in a cell of any size.

## The low-lying structures

S1, with 45 atoms in the cell that was calculated:
P1; a 10.156, b 10.518, c 12.942, α 106.6, β 91.4, γ 99.8
K 0.163 0.675 0.385
K 0.523 0.786 0.986
Tl 0.420 0.057 0.719
Tl 0.720 0.907 0.371
Ag 0.080 0.099 0.328
Ag 0.397 0.185 0.109
Sn 0.799 0.118 0.030
Sn 0.905 0.384 0.493
Sn 0.008 0.893 0.718
Sn 0.596 0.688 0.599
Sn 0.772 0.407 0.862
Sn 0.773 0.506 0.194
Sn 0.154 0.418 0.024
Sn 0.092 0.849 0.053
Sn 0.453 0.275 0.492
Au 0.893 0.372 0.031
Au 0.672 0.449 0.547
Au 0.842 0.667 0.663
Cl 0.561 0.077 0.945
Cl 0.813 0.889 0.921
Cl 0.713 0.034 0.176
Cl 0.591 0.359 0.244
Cl 0.960 0.344 0.309
Cl 0.955 0.170 0.504
Cl 0.116 0.525 0.562
Cl 0.142 0.926 0.572
Cl 0.194 0.908 0.845
Cl 0.473 0.663 0.433
Cl 0.678 0.922 0.620
Cl 0.428 0.726 0.720
Cl 0.306 0.280 0.631
Cl 0.699 0.244 0.690
Cl 0.594 0.522 0.846
Cl 0.639 0.662 0.160
Cl 0.942 0.549 0.794
Cl 0.837 0.643 0.382
Cl 0.983 0.119 0.785
Cl 0.305 0.268 0.952
Cl 0.287 0.512 0.192
Cl 0.248 0.587 0.942
Cl 0.332 0.943 0.132
Cl 0.028 0.842 0.248
Cl 0.070 0.097 0.110
Cl 0.451 0.037 0.441
Cl 0.297 0.275 0.350
K has 7 or 8 Cl at 3.04–3.58 Å; Tl has 8 or 9 Cl at 3.15–3.62 Å; Ag has 4 Cl at 2.56–2.82 Å; Sn has 3 Cl at 2.35–2.65 Å; Au has 1 to 9 Cl at 2.65–4.32 Å (uncounted ones from 3.49); Sn–Au contacts of 2.57 Å.
Volume 28.91 Å³/atom. Energy 0.0 meV/atom.
By those neighbours, no two K share an anion; the Tl polyhedra share edges with one another and form isolated groups; no two Ag share an anion; no two Sn share an anion; the Au polyhedra share corners with one another and form isolated groups. All the bonds between cations and anions together form a three-dimensional network.

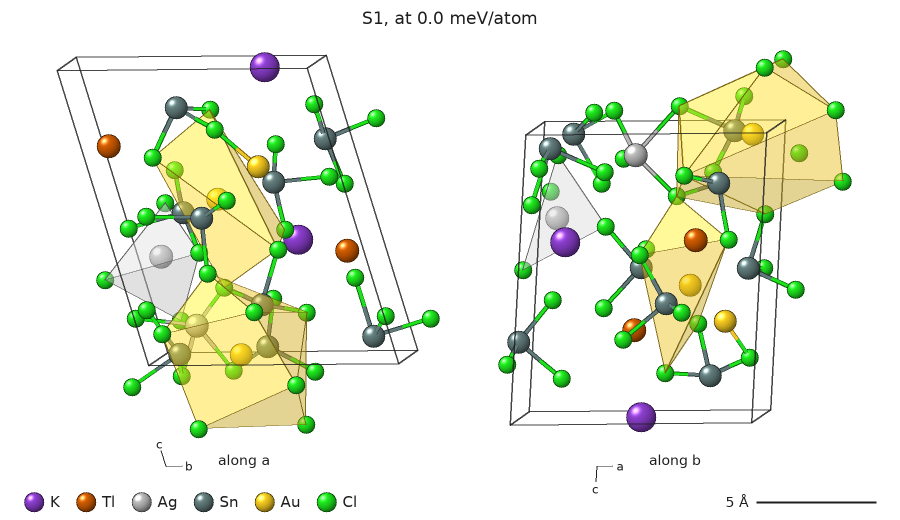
S1, at 0.0 meV/atom, seen along a (left) and along b (right), with its conventional cell outlined. Polyhedra are drawn round Ag and Au where four to nine neighbours enclose it, and the bonds of K and Tl are left out.

S2, with 45 atoms in the cell that was calculated:
P1; a 10.121, b 10.548, c 12.967, α 106.5, β 91.4, γ 100.0
K 0.521 0.789 0.987
K 0.422 0.048 0.715
Tl 0.162 0.676 0.378
Tl 0.721 0.906 0.367
Ag 0.075 0.104 0.324
Ag 0.388 0.190 0.106
Sn 0.792 0.119 0.027
Sn 0.906 0.385 0.494
Sn 0.009 0.893 0.718
Sn 0.597 0.687 0.597
Sn 0.773 0.411 0.861
Sn 0.768 0.505 0.193
Sn 0.151 0.412 0.024
Sn 0.090 0.855 0.052
Sn 0.454 0.274 0.497
Au 0.889 0.373 0.030
Au 0.673 0.450 0.548
Au 0.845 0.667 0.661
Cl 0.554 0.076 0.944
Cl 0.811 0.892 0.919
Cl 0.711 0.033 0.173
Cl 0.589 0.354 0.243
Cl 0.956 0.341 0.308
Cl 0.956 0.172 0.505
Cl 0.121 0.525 0.557
Cl 0.146 0.927 0.574
Cl 0.197 0.912 0.844
Cl 0.472 0.660 0.431
Cl 0.680 0.920 0.616
Cl 0.429 0.729 0.718
Cl 0.311 0.277 0.637
Cl 0.691 0.242 0.694
Cl 0.603 0.535 0.843
Cl 0.630 0.657 0.159
Cl 0.948 0.539 0.786
Cl 0.832 0.641 0.381
Cl 0.980 0.118 0.783
Cl 0.304 0.269 0.942
Cl 0.285 0.484 0.191
Cl 0.246 0.595 0.957
Cl 0.329 0.949 0.133
Cl 0.015 0.848 0.245
Cl 0.071 0.104 0.107
Cl 0.452 0.037 0.444
Cl 0.296 0.275 0.357
K has 8 or 9 Cl at 3.06–3.57 Å; Tl has 7 or 8 Cl at 3.12–3.63 Å; Ag has 4 or 5 Cl at 2.56–3.01 Å; Sn has 3 Cl at 2.35–2.65 Å; Au has 1 to 10 Cl at 2.68–4.48 Å (uncounted ones from 3.51); Sn–Au contacts of 2.56–2.57 Å.
Volume 28.96 Å³/atom. Energy +0.1 meV/atom.
By those neighbours, the K polyhedra share edges with one another and form isolated groups; the Tl polyhedra share corners and edges with one another and form chains; no two Ag share an anion; no two Sn share an anion; the Au polyhedra share corners and edges with one another and form chains. All the bonds between cations and anions together form a three-dimensional network.

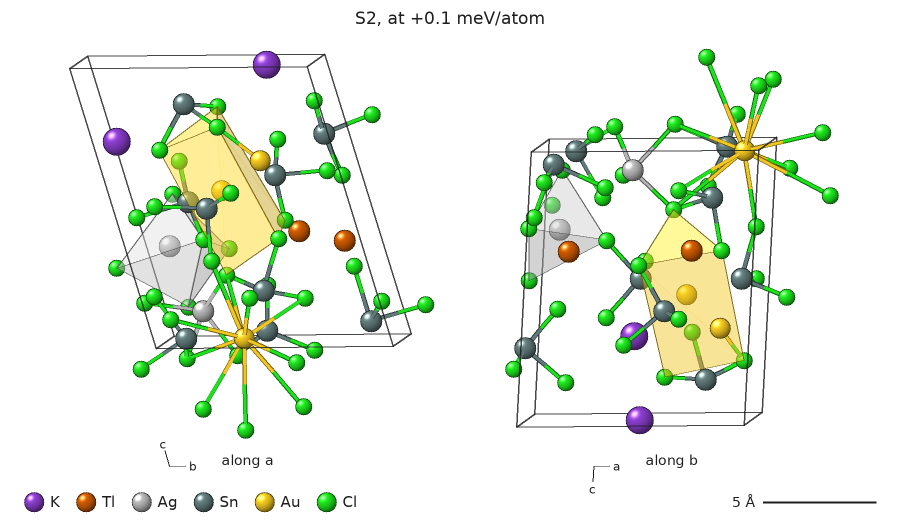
S2, at +0.1 meV/atom, seen along a (left) and along b (right), with its conventional cell outlined. Polyhedra are drawn round Ag and Au where four to nine neighbours enclose it, and the bonds of K and Tl are left out.

S3, with 45 atoms in the cell that was calculated:
P1; a 10.161, b 10.508, c 12.958, α 106.7, β 91.2, γ 100.0
K 0.525 0.789 0.988
K 0.715 0.906 0.369
Tl 0.161 0.669 0.383
Tl 0.424 0.055 0.718
Ag 0.086 0.099 0.325
Ag 0.396 0.190 0.106
Sn 0.800 0.121 0.033
Sn 0.905 0.381 0.493
Sn 0.009 0.894 0.719
Sn 0.600 0.689 0.598
Sn 0.773 0.410 0.865
Sn 0.773 0.510 0.196
Sn 0.155 0.416 0.024
Sn 0.093 0.852 0.052
Sn 0.454 0.275 0.494
Au 0.895 0.376 0.034
Au 0.674 0.449 0.549
Au 0.844 0.667 0.665
Cl 0.563 0.080 0.947
Cl 0.815 0.892 0.924
Cl 0.714 0.035 0.179
Cl 0.593 0.358 0.244
Cl 0.962 0.348 0.310
Cl 0.948 0.162 0.496
Cl 0.118 0.519 0.564
Cl 0.144 0.928 0.574
Cl 0.196 0.910 0.844
Cl 0.472 0.659 0.434
Cl 0.683 0.922 0.614
Cl 0.434 0.730 0.721
Cl 0.307 0.277 0.632
Cl 0.702 0.246 0.692
Cl 0.595 0.524 0.848
Cl 0.637 0.662 0.161
Cl 0.944 0.552 0.797
Cl 0.832 0.647 0.384
Cl 0.983 0.121 0.786
Cl 0.304 0.267 0.945
Cl 0.292 0.498 0.190
Cl 0.250 0.592 0.948
Cl 0.332 0.948 0.132
Cl 0.022 0.842 0.246
Cl 0.072 0.102 0.110
Cl 0.453 0.037 0.440
Cl 0.299 0.278 0.354
K has 8 Cl at 3.07–3.62 Å; Tl has 7 or 9 Cl at 3.11–3.58 Å; Ag has 4 Cl at 2.55–2.81 Å; Sn has 3 Cl at 2.35–2.65 Å; Au has 1 to 9 Cl at 2.64–4.32 Å (uncounted ones from 3.52); Sn–Au contacts of 2.56–2.57 Å.
Volume 28.92 Å³/atom. Energy +0.3 meV/atom.
By those neighbours, the K polyhedra share edges with one another and form isolated groups; the Tl polyhedra share corners with one another and form isolated groups; no two Ag share an anion; no two Sn share an anion; the Au polyhedra share corners with one another and form isolated groups. All the bonds between cations and anions together form a three-dimensional network.

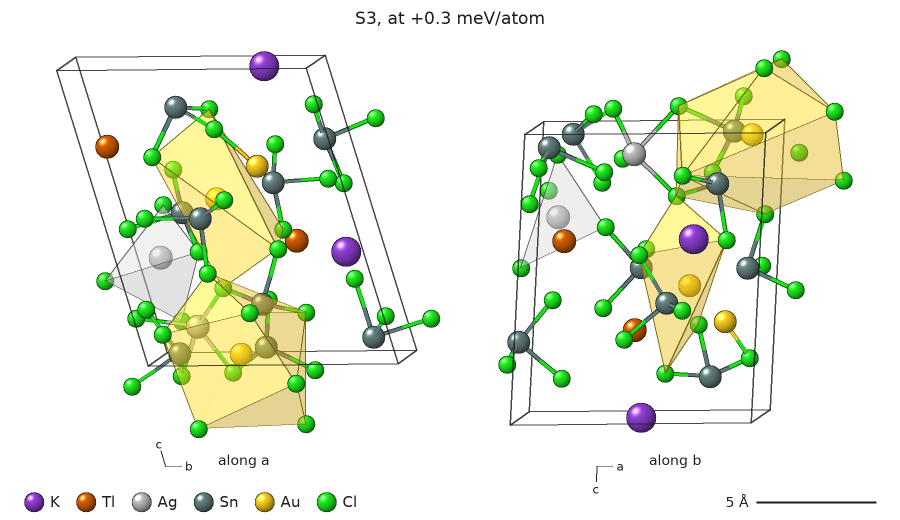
S3, at +0.3 meV/atom, seen along a (left) and along b (right), with its conventional cell outlined. Polyhedra are drawn round Ag and Au where four to nine neighbours enclose it, and the bonds of K and Tl are left out.

S4, with 45 atoms in the cell that was calculated:
P1; a 10.132, b 10.582, c 12.933, α 106.4, β 91.9, γ 99.6
K 0.161 0.672 0.384
K 0.421 0.047 0.713
Tl 0.517 0.787 0.983
Tl 0.720 0.903 0.365
Ag 0.078 0.101 0.328
Ag 0.392 0.184 0.108
Sn 0.795 0.116 0.026
Sn 0.903 0.381 0.494
Sn 0.011 0.890 0.717
Sn 0.597 0.687 0.594
Sn 0.769 0.406 0.859
Sn 0.767 0.500 0.192
Sn 0.148 0.414 0.024
Sn 0.091 0.853 0.055
Sn 0.454 0.276 0.496
Au 0.888 0.369 0.029
Au 0.672 0.450 0.547
Au 0.844 0.667 0.660
Cl 0.556 0.079 0.942
Cl 0.813 0.890 0.918
Cl 0.712 0.033 0.173
Cl 0.587 0.357 0.244
Cl 0.955 0.339 0.308
Cl 0.953 0.168 0.504
Cl 0.117 0.519 0.560
Cl 0.146 0.922 0.573
Cl 0.198 0.910 0.845
Cl 0.475 0.663 0.426
Cl 0.679 0.920 0.616
Cl 0.426 0.727 0.711
Cl 0.309 0.274 0.635
Cl 0.691 0.238 0.691
Cl 0.595 0.525 0.839
Cl 0.634 0.655 0.156
Cl 0.941 0.538 0.788
Cl 0.836 0.639 0.378
Cl 0.982 0.114 0.781
Cl 0.303 0.269 0.950
Cl 0.281 0.502 0.193
Cl 0.241 0.588 0.948
Cl 0.330 0.948 0.137
Cl 0.025 0.846 0.249
Cl 0.069 0.100 0.109
Cl 0.456 0.040 0.442
Cl 0.295 0.276 0.355
K has 7 or 9 Cl at 3.04–3.67 Å; Tl has 8 Cl at 3.11–3.55 Å; Ag has 4 or 5 Cl at 2.56–3.05 Å; Sn has 3 Cl at 2.35–2.64 Å; Au has 1 to 10 Cl at 2.67–4.48 Å (uncounted ones from 3.50); Sn–Au contacts of 2.57 Å.
Volume 29.05 Å³/atom. Energy +0.7 meV/atom.
By those neighbours, the K polyhedra share corners with one another and form isolated groups; the Tl polyhedra share edges with one another and form isolated groups; no two Ag share an anion; no two Sn share an anion; the Au polyhedra share corners and edges with one another and form chains. All the bonds between cations and anions together form a three-dimensional network.

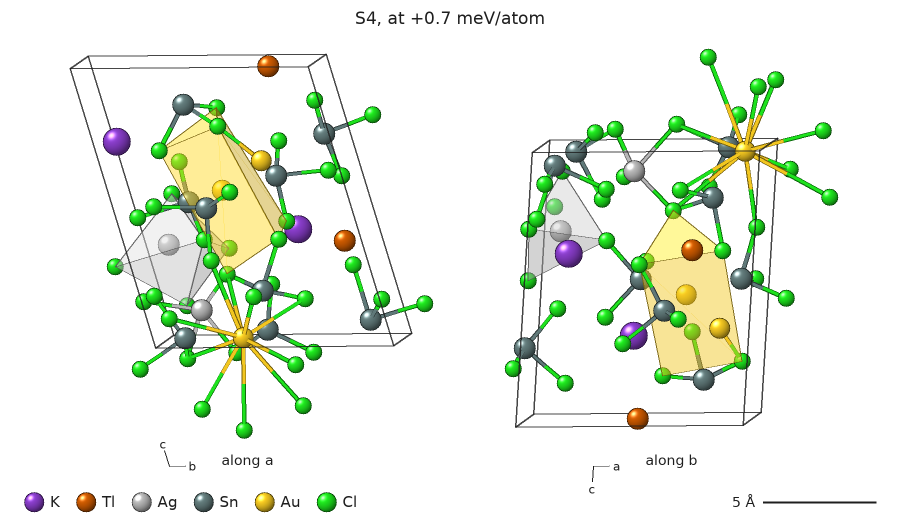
S4, at +0.7 meV/atom, seen along a (left) and along b (right), with its conventional cell outlined. Polyhedra are drawn round Ag and Au where four to nine neighbours enclose it, and the bonds of K and Tl are left out.

S5, with 45 atoms in the cell that was calculated:
P1; a 10.192, b 10.577, c 12.872, α 71.7, β 89.2, γ 81.3
K 0.960 0.023 0.645
K 0.593 0.047 0.292
Tl 0.581 0.193 0.864
Tl 0.521 0.775 0.783
Ag 0.831 0.515 0.638
Ag 0.429 0.771 0.081
Sn 0.203 0.123 0.963
Sn 0.110 0.397 0.482
Sn 0.006 0.894 0.301
Sn 0.430 0.703 0.430
Sn 0.235 0.415 0.111
Sn 0.155 0.565 0.784
Sn 0.843 0.393 0.992
Sn 0.880 0.813 0.968
Sn 0.554 0.288 0.498
Au 0.096 0.373 0.954
Au 0.347 0.468 0.471
Au 0.170 0.681 0.383
Cl 0.406 0.099 0.074
Cl 0.182 0.889 0.058
Cl 0.323 0.066 0.816
Cl 0.369 0.521 0.708
Cl 0.055 0.311 0.672
Cl 0.079 0.206 0.436
Cl 0.895 0.526 0.424
Cl 0.862 0.954 0.432
Cl 0.829 0.888 0.185
Cl 0.613 0.704 0.546
Cl 0.341 0.928 0.416
Cl 0.553 0.749 0.266
Cl 0.693 0.298 0.350
Cl 0.362 0.286 0.274
Cl 0.405 0.556 0.030
Cl 0.184 0.781 0.798
Cl 0.112 0.566 0.195
Cl 0.035 0.662 0.611
Cl 0.052 0.111 0.206
Cl 0.703 0.231 0.074
Cl 0.702 0.478 0.822
Cl 0.748 0.551 0.079
Cl 0.623 0.884 0.968
Cl 0.827 0.783 0.784
Cl 0.897 0.063 0.876
Cl 0.553 0.052 0.561
Cl 0.724 0.279 0.630
K has 7 or 9 Cl at 3.10–3.49 Å; Tl has 7 or 9 Cl at 3.08–3.67 Å; Ag has 4 or 6 Cl at 2.61–2.90 Å; Sn has 3 Cl at 2.34–2.61 Å; Au has 2 to 8 Cl at 3.12–4.29 Å (uncounted ones from 4.07); Sn–Au contacts of 2.54–2.60 Å.
Volume 28.93 Å³/atom. Energy +0.7 meV/atom.
By those neighbours, the K polyhedra share corners with one another and form isolated groups; the Tl polyhedra share corners and edges with one another and form chains; no two Ag share an anion; no two Sn share an anion; the Au polyhedra share corners with one another and form isolated groups. All the bonds between cations and anions together form a three-dimensional network.

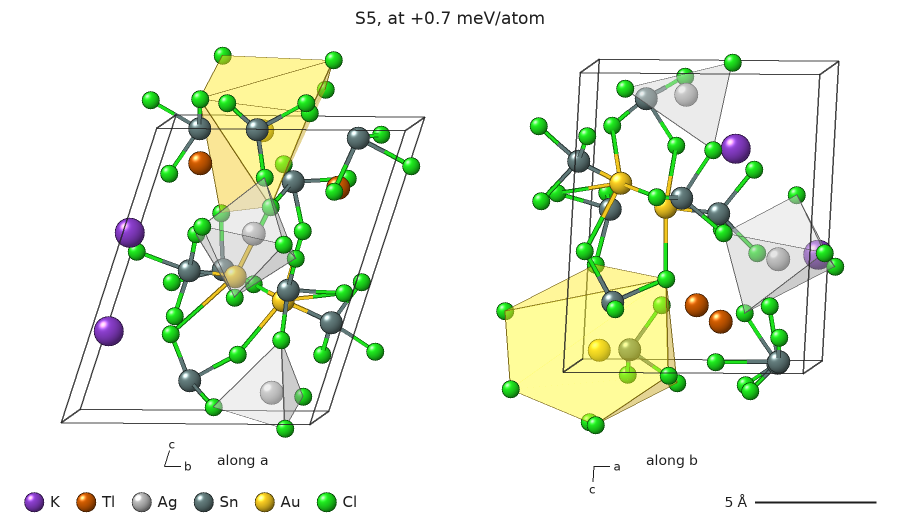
S5, at +0.7 meV/atom, seen along a (left) and along b (right), with its conventional cell outlined. Polyhedra are drawn round Ag and Au where four to nine neighbours enclose it, and the bonds of K and Tl are left out.

S6, with 45 atoms in the cell that was calculated:
P1; a 10.179, b 10.548, c 12.843, α 106.3, β 91.7, γ 100.2
K 0.163 0.664 0.387
K 0.420 0.050 0.714
Tl 0.508 0.779 0.982
Tl 0.719 0.903 0.364
Ag 0.082 0.104 0.334
Ag 0.405 0.178 0.111
Sn 0.798 0.115 0.026
Sn 0.901 0.383 0.497
Sn 0.011 0.893 0.718
Sn 0.596 0.689 0.593
Sn 0.760 0.405 0.865
Sn 0.779 0.503 0.195
Sn 0.154 0.429 0.013
Sn 0.091 0.848 0.060
Sn 0.453 0.276 0.493
Au 0.897 0.370 0.030
Au 0.670 0.452 0.548
Au 0.840 0.671 0.663
Cl 0.561 0.081 0.941
Cl 0.809 0.887 0.920
Cl 0.707 0.040 0.176
Cl 0.590 0.365 0.245
Cl 0.962 0.345 0.312
Cl 0.948 0.168 0.506
Cl 0.113 0.521 0.571
Cl 0.148 0.921 0.572
Cl 0.197 0.912 0.847
Cl 0.475 0.662 0.423
Cl 0.677 0.923 0.616
Cl 0.424 0.726 0.710
Cl 0.305 0.272 0.630
Cl 0.693 0.241 0.692
Cl 0.577 0.511 0.844
Cl 0.656 0.661 0.150
Cl 0.926 0.554 0.800
Cl 0.839 0.643 0.383
Cl 0.987 0.119 0.782
Cl 0.310 0.278 0.967
Cl 0.287 0.577 0.172
Cl 0.238 0.560 0.898
Cl 0.330 0.945 0.141
Cl 0.028 0.847 0.256
Cl 0.064 0.090 0.112
Cl 0.453 0.040 0.438
Cl 0.296 0.280 0.350
K has 7 or 8 Cl at 3.05–3.55 Å; Tl has 8 Cl at 3.10–3.55 Å; Ag has 4 Cl at 2.56–2.82 Å; Sn has 3 Cl at 2.35–2.61 Å; Au has 1 to 10 Cl at 2.62–4.49 Å (uncounted ones from 3.51); Sn–Au contacts of 2.56–2.61 Å.
Volume 28.85 Å³/atom. Energy +0.8 meV/atom.
By those neighbours, the K polyhedra share corners with one another and form isolated groups; the Tl polyhedra share edges with one another and form isolated groups; no two Ag share an anion; no two Sn share an anion; the Au polyhedra share corners and edges with one another and form chains. All the bonds between cations and anions together form a three-dimensional network.

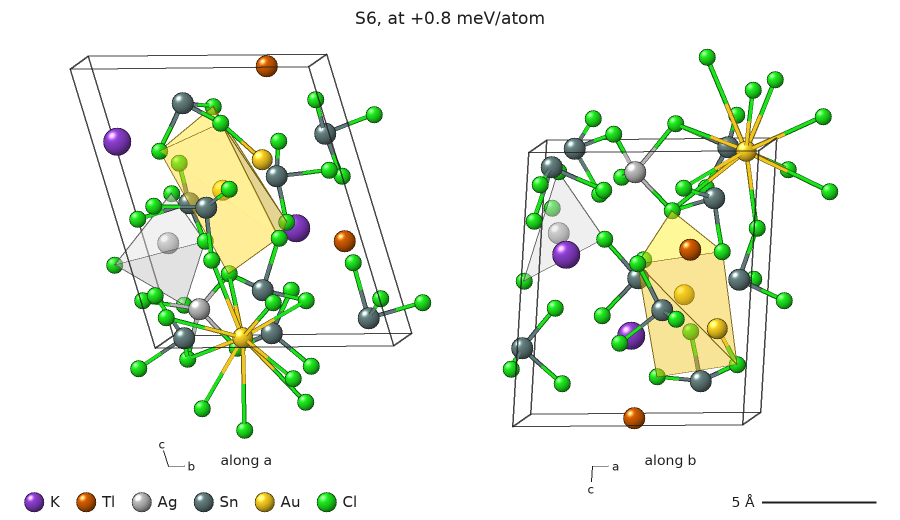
S6, at +0.8 meV/atom, seen along a (left) and along b (right), with its conventional cell outlined. Polyhedra are drawn round Ag and Au where four to nine neighbours enclose it, and the bonds of K and Tl are left out.

S7, with 45 atoms in the cell that was calculated:
P1; a 10.216, b 10.568, c 12.874, α 71.5, β 88.4, γ 81.3
K 0.955 0.016 0.644
K 0.591 0.186 0.872
Tl 0.591 0.038 0.298
Tl 0.524 0.768 0.784
Ag 0.832 0.507 0.643
Ag 0.432 0.759 0.082
Sn 0.210 0.122 0.960
Sn 0.108 0.387 0.484
Sn 0.009 0.882 0.300
Sn 0.428 0.690 0.434
Sn 0.234 0.406 0.112
Sn 0.158 0.561 0.786
Sn 0.844 0.387 0.995
Sn 0.880 0.803 0.970
Sn 0.551 0.275 0.505
Au 0.095 0.368 0.954
Au 0.345 0.455 0.473
Au 0.172 0.668 0.380
Cl 0.407 0.099 0.073
Cl 0.189 0.885 0.048
Cl 0.339 0.078 0.810
Cl 0.373 0.511 0.712
Cl 0.050 0.297 0.673
Cl 0.076 0.198 0.434
Cl 0.894 0.516 0.429
Cl 0.867 0.942 0.434
Cl 0.832 0.874 0.188
Cl 0.615 0.693 0.544
Cl 0.334 0.911 0.429
Cl 0.547 0.742 0.266
Cl 0.696 0.287 0.359
Cl 0.363 0.286 0.275
Cl 0.402 0.549 0.024
Cl 0.188 0.781 0.790
Cl 0.110 0.561 0.194
Cl 0.040 0.649 0.612
Cl 0.056 0.099 0.205
Cl 0.711 0.217 0.080
Cl 0.701 0.465 0.827
Cl 0.744 0.540 0.084
Cl 0.625 0.875 0.969
Cl 0.832 0.768 0.786
Cl 0.898 0.051 0.876
Cl 0.554 0.037 0.565
Cl 0.713 0.268 0.639
K has 7 Cl at 3.09–3.40 Å; Tl has 9 Cl at 3.14–3.69 Å; Ag has 4 or 6 Cl at 2.61–2.98 Å; Sn has 3 Cl at 2.34–2.60 Å; Au has 2 to 8 Cl at 3.07–4.31 Å (uncounted ones from 4.11); Sn–Au contacts of 2.53–2.61 Å.
Volume 28.95 Å³/atom. Energy +0.9 meV/atom.
By those neighbours, the K polyhedra share edges with one another and form isolated groups; the Tl polyhedra share corners with one another and form isolated groups; no two Ag share an anion; no two Sn share an anion; the Au polyhedra share corners with one another and form isolated groups. All the bonds between cations and anions together form a three-dimensional network.

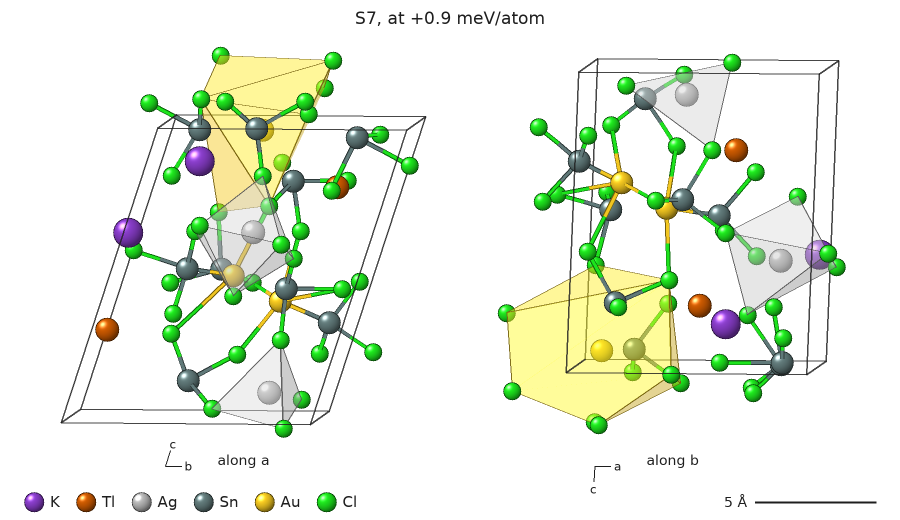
S7, at +0.9 meV/atom, seen along a (left) and along b (right), with its conventional cell outlined. Polyhedra are drawn round Ag and Au where four to nine neighbours enclose it, and the bonds of K and Tl are left out.

S8, with 45 atoms in the cell that was calculated:
P1; a 10.186, b 10.574, c 12.899, α 71.5, β 89.0, γ 81.4
K 0.589 0.194 0.869
K 0.590 0.046 0.293
Tl 0.953 0.021 0.645
Tl 0.521 0.775 0.782
Ag 0.830 0.515 0.641
Ag 0.434 0.768 0.082
Sn 0.208 0.127 0.960
Sn 0.104 0.400 0.479
Sn 0.005 0.891 0.298
Sn 0.428 0.700 0.432
Sn 0.235 0.414 0.110
Sn 0.155 0.566 0.784
Sn 0.844 0.393 0.994
Sn 0.880 0.810 0.970
Sn 0.550 0.284 0.502
Au 0.095 0.374 0.954
Au 0.344 0.465 0.471
Au 0.169 0.678 0.380
Cl 0.408 0.105 0.071
Cl 0.189 0.891 0.049
Cl 0.334 0.083 0.810
Cl 0.370 0.517 0.710
Cl 0.049 0.310 0.669
Cl 0.072 0.214 0.426
Cl 0.889 0.529 0.426
Cl 0.860 0.951 0.427
Cl 0.830 0.885 0.181
Cl 0.612 0.701 0.547
Cl 0.338 0.924 0.420
Cl 0.551 0.751 0.267
Cl 0.694 0.294 0.358
Cl 0.363 0.289 0.273
Cl 0.405 0.555 0.027
Cl 0.187 0.783 0.796
Cl 0.112 0.568 0.193
Cl 0.036 0.662 0.610
Cl 0.055 0.107 0.203
Cl 0.707 0.227 0.078
Cl 0.699 0.473 0.826
Cl 0.747 0.549 0.083
Cl 0.625 0.883 0.966
Cl 0.829 0.772 0.787
Cl 0.898 0.060 0.875
Cl 0.554 0.046 0.564
Cl 0.711 0.279 0.638
K has 7 or 9 Cl at 3.09–3.51 Å; Tl has 7 or 9 Cl at 3.11–3.69 Å; Ag has 4 or 6 Cl at 2.61–2.95 Å; Sn has 3 Cl at 2.34–2.60 Å; Au has 2 to 8 Cl at 3.10–4.30 Å (uncounted ones from 4.09); Sn–Au contacts of 2.53–2.61 Å.
Volume 28.94 Å³/atom. Energy +0.9 meV/atom.
By those neighbours, the K polyhedra share edges with one another and form isolated groups; the Tl polyhedra share corners with one another and form chains; no two Ag share an anion; no two Sn share an anion; the Au polyhedra share corners with one another and form isolated groups. All the bonds between cations and anions together form a three-dimensional network.

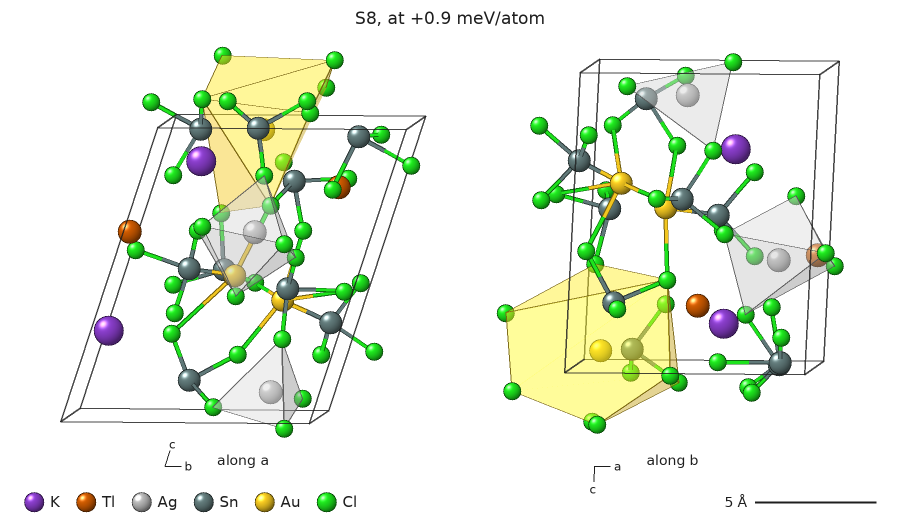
S8, at +0.9 meV/atom, seen along a (left) and along b (right), with its conventional cell outlined. Polyhedra are drawn round Ag and Au where four to nine neighbours enclose it, and the bonds of K and Tl are left out.

S9, with 45 atoms in the cell that was calculated:
P1; a 10.203, b 10.526, c 12.808, α 106.2, β 91.6, γ 100.4
K 0.422 0.047 0.713
K 0.714 0.900 0.363
Tl 0.162 0.657 0.386
Tl 0.503 0.775 0.982
Ag 0.086 0.105 0.337
Ag 0.406 0.179 0.112
Sn 0.798 0.115 0.030
Sn 0.898 0.378 0.499
Sn 0.012 0.893 0.720
Sn 0.598 0.689 0.592
Sn 0.756 0.404 0.870
Sn 0.783 0.506 0.197
Sn 0.154 0.429 0.009
Sn 0.090 0.847 0.063
Sn 0.453 0.275 0.493
Au 0.900 0.370 0.033
Au 0.670 0.451 0.550
Au 0.839 0.671 0.667
Cl 0.562 0.082 0.942
Cl 0.807 0.887 0.923
Cl 0.704 0.039 0.179
Cl 0.592 0.366 0.245
Cl 0.960 0.344 0.315
Cl 0.939 0.158 0.502
Cl 0.111 0.512 0.576
Cl 0.148 0.920 0.572
Cl 0.198 0.912 0.848
Cl 0.478 0.659 0.421
Cl 0.679 0.922 0.611
Cl 0.425 0.727 0.708
Cl 0.303 0.266 0.628
Cl 0.694 0.241 0.694
Cl 0.572 0.507 0.845
Cl 0.661 0.663 0.149
Cl 0.921 0.558 0.806
Cl 0.837 0.646 0.387
Cl 0.988 0.119 0.784
Cl 0.309 0.278 0.967
Cl 0.291 0.588 0.162
Cl 0.235 0.551 0.885
Cl 0.329 0.947 0.142
Cl 0.027 0.848 0.259
Cl 0.063 0.090 0.113
Cl 0.455 0.039 0.435
Cl 0.297 0.282 0.350
K has 8 Cl at 3.11–3.57 Å; Tl has 7 or 8 Cl at 3.10–3.46 Å; Ag has 4 Cl at 2.55–2.83 Å; Sn has 3 Cl at 2.35–2.60 Å; Au has 1 to 9 Cl at 2.61–4.35 Å (uncounted ones from 3.50); Sn–Au contacts of 2.56–2.61 Å.
Volume 28.78 Å³/atom. Energy +1.1 meV/atom.
By those neighbours, the K polyhedra share edges with one another and form isolated groups; no two Tl share an anion; no two Ag share an anion; no two Sn share an anion; the Au polyhedra share corners with one another and form chains. All the bonds between cations and anions together form a three-dimensional network.

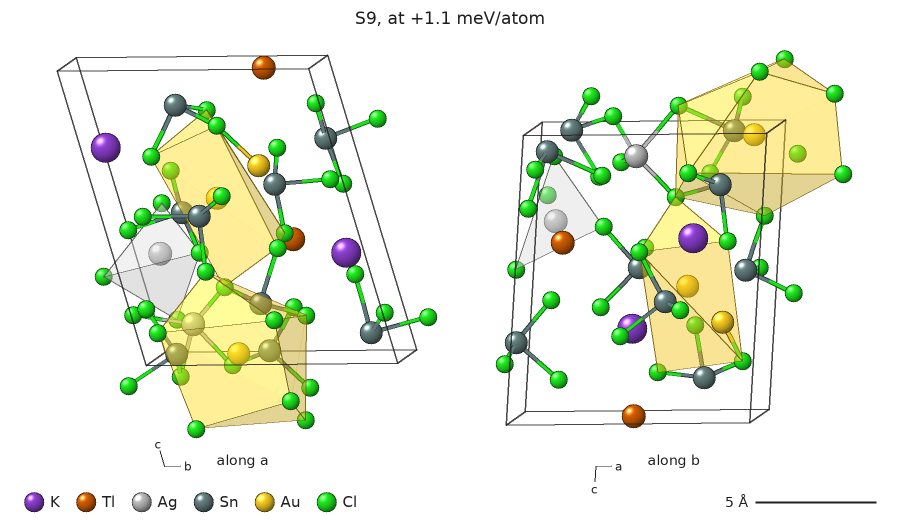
S9, at +1.1 meV/atom, seen along a (left) and along b (right), with its conventional cell outlined. Polyhedra are drawn round Ag and Au where four to nine neighbours enclose it, and the bonds of K and Tl are left out.

S10, with 45 atoms in the cell that was calculated:
P1; a 10.146, b 10.587, c 12.913, α 71.9, β 89.5, γ 81.5
K 0.591 0.048 0.292
K 0.516 0.770 0.780
Tl 0.965 0.017 0.651
Tl 0.582 0.189 0.864
Ag 0.830 0.518 0.640
Ag 0.430 0.773 0.087
Sn 0.202 0.121 0.964
Sn 0.105 0.402 0.478
Sn 0.005 0.893 0.299
Sn 0.429 0.702 0.432
Sn 0.235 0.415 0.110
Sn 0.156 0.559 0.784
Sn 0.844 0.392 0.992
Sn 0.878 0.809 0.970
Sn 0.553 0.287 0.500
Au 0.097 0.370 0.955
Au 0.346 0.467 0.471
Au 0.169 0.679 0.381
Cl 0.408 0.093 0.074
Cl 0.180 0.886 0.057
Cl 0.318 0.065 0.815
Cl 0.371 0.514 0.709
Cl 0.055 0.315 0.669
Cl 0.069 0.215 0.429
Cl 0.889 0.531 0.425
Cl 0.861 0.952 0.429
Cl 0.827 0.889 0.182
Cl 0.610 0.705 0.550
Cl 0.339 0.927 0.416
Cl 0.557 0.747 0.271
Cl 0.691 0.295 0.353
Cl 0.358 0.283 0.275
Cl 0.408 0.554 0.037
Cl 0.196 0.772 0.802
Cl 0.109 0.564 0.195
Cl 0.037 0.664 0.611
Cl 0.053 0.109 0.206
Cl 0.702 0.230 0.074
Cl 0.701 0.476 0.824
Cl 0.752 0.547 0.081
Cl 0.621 0.879 0.964
Cl 0.831 0.775 0.786
Cl 0.896 0.061 0.876
Cl 0.553 0.050 0.564
Cl 0.724 0.281 0.630
K has 9 Cl at 3.13–3.66 Å; Tl has 7 Cl at 3.10–3.49 Å; Ag has 4 or 6 Cl at 2.61–2.91 Å; Sn has 3 Cl at 2.34–2.60 Å; Au has 2 to 8 Cl at 3.12–4.28 Å (uncounted ones from 4.07); Sn–Au contacts of 2.54–2.60 Å.
Volume 28.95 Å³/atom. Energy +1.7 meV/atom.
By those neighbours, the K polyhedra share corners with one another and form isolated groups; the Tl polyhedra share edges with one another and form isolated groups; no two Ag share an anion; no two Sn share an anion; the Au polyhedra share corners with one another and form isolated groups. All the bonds between cations and anions together form a three-dimensional network.

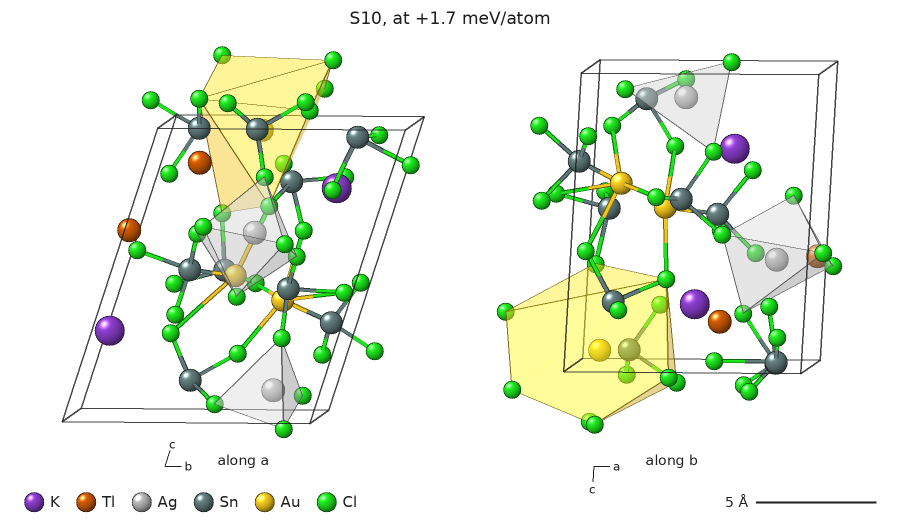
S10, at +1.7 meV/atom, seen along a (left) and along b (right), with its conventional cell outlined. Polyhedra are drawn round Ag and Au where four to nine neighbours enclose it, and the bonds of K and Tl are left out.

S11, with 45 atoms in the cell that was calculated:
P1; a 10.188, b 10.575, c 12.895, α 71.7, β 89.0, γ 81.4
K 0.961 0.023 0.646
K 0.518 0.773 0.778
Tl 0.584 0.191 0.867
Tl 0.593 0.049 0.295
Ag 0.832 0.519 0.639
Ag 0.426 0.777 0.084
Sn 0.203 0.126 0.962
Sn 0.108 0.398 0.482
Sn 0.008 0.894 0.299
Sn 0.429 0.702 0.431
Sn 0.234 0.418 0.109
Sn 0.158 0.567 0.783
Sn 0.845 0.396 0.991
Sn 0.877 0.813 0.968
Sn 0.554 0.287 0.501
Au 0.097 0.376 0.953
Au 0.346 0.467 0.471
Au 0.171 0.680 0.379
Cl 0.405 0.097 0.074
Cl 0.179 0.891 0.054
Cl 0.323 0.071 0.813
Cl 0.373 0.519 0.709
Cl 0.054 0.312 0.672
Cl 0.076 0.207 0.436
Cl 0.894 0.527 0.426
Cl 0.868 0.954 0.433
Cl 0.830 0.887 0.186
Cl 0.613 0.706 0.545
Cl 0.336 0.924 0.422
Cl 0.553 0.747 0.267
Cl 0.693 0.299 0.353
Cl 0.359 0.291 0.274
Cl 0.404 0.560 0.030
Cl 0.195 0.784 0.791
Cl 0.108 0.568 0.194
Cl 0.039 0.662 0.610
Cl 0.054 0.111 0.205
Cl 0.707 0.229 0.075
Cl 0.701 0.479 0.823
Cl 0.748 0.549 0.081
Cl 0.621 0.881 0.964
Cl 0.834 0.778 0.785
Cl 0.895 0.063 0.875
Cl 0.554 0.050 0.564
Cl 0.723 0.281 0.631
K has 7 or 9 Cl at 3.10–3.61 Å; Tl has 7 or 9 Cl at 3.08–3.49 Å; Ag has 4 or 6 Cl at 2.61–2.93 Å; Sn has 3 Cl at 2.34–2.60 Å; Au has 2 to 8 Cl at 3.09–4.30 Å (uncounted ones from 4.09); Sn–Au contacts of 2.54–2.60 Å.
Volume 28.97 Å³/atom. Energy +1.8 meV/atom.
By those neighbours, the K polyhedra share corners with one another and form chains; the Tl polyhedra share edges with one another and form isolated groups; no two Ag share an anion; no two Sn share an anion; the Au polyhedra share corners with one another and form isolated groups. All the bonds between cations and anions together form a three-dimensional network.

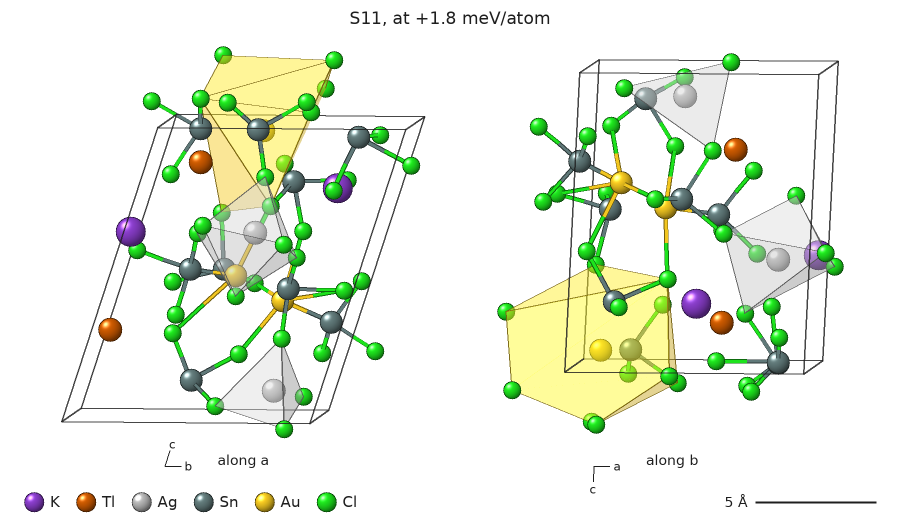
S11, at +1.8 meV/atom, seen along a (left) and along b (right), with its conventional cell outlined. Polyhedra are drawn round Ag and Au where four to nine neighbours enclose it, and the bonds of K and Tl are left out.

S12, with 45 atoms in the cell that was calculated:
P1; a 10.171, b 10.576, c 12.932, α 71.5, β 88.8, γ 81.7
K 0.590 0.191 0.871
K 0.520 0.769 0.780
Tl 0.956 0.019 0.648
Tl 0.591 0.048 0.296
Ag 0.831 0.517 0.642
Ag 0.431 0.774 0.085
Sn 0.208 0.129 0.959
Sn 0.102 0.399 0.478
Sn 0.008 0.890 0.297
Sn 0.428 0.698 0.434
Sn 0.234 0.417 0.109
Sn 0.158 0.567 0.783
Sn 0.845 0.395 0.993
Sn 0.877 0.810 0.971
Sn 0.549 0.282 0.506
Au 0.097 0.375 0.953
Au 0.343 0.463 0.471
Au 0.170 0.676 0.377
Cl 0.407 0.102 0.072
Cl 0.186 0.892 0.046
Cl 0.334 0.087 0.809
Cl 0.373 0.514 0.711
Cl 0.048 0.310 0.669
Cl 0.068 0.215 0.425
Cl 0.887 0.530 0.427
Cl 0.867 0.950 0.429
Cl 0.830 0.885 0.184
Cl 0.612 0.703 0.547
Cl 0.333 0.920 0.426
Cl 0.551 0.748 0.269
Cl 0.694 0.294 0.361
Cl 0.361 0.293 0.273
Cl 0.405 0.560 0.028
Cl 0.199 0.784 0.789
Cl 0.108 0.569 0.192
Cl 0.040 0.661 0.609
Cl 0.058 0.107 0.203
Cl 0.710 0.226 0.078
Cl 0.700 0.472 0.826
Cl 0.748 0.547 0.084
Cl 0.623 0.880 0.963
Cl 0.837 0.768 0.790
Cl 0.897 0.060 0.875
Cl 0.554 0.044 0.567
Cl 0.711 0.279 0.640
K has 7 or 9 Cl at 3.09–3.73 Å (uncounted ones from 3.78); Tl has 7 or 9 Cl at 3.10–3.50 Å; Ag has 4 or 6 Cl at 2.61–2.96 Å; Sn has 3 Cl at 2.34–2.59 Å; Au has 2 to 8 Cl at 3.08–4.31 Å (uncounted ones from 4.07); Sn–Au contacts of 2.54–2.61 Å.
Volume 28.99 Å³/atom. Energy +1.9 meV/atom.
By those neighbours, the K polyhedra share corners and edges with one another and form chains; the Tl polyhedra share corners with one another and form isolated groups; no two Ag share an anion; no two Sn share an anion; the Au polyhedra share corners with one another and form isolated groups. All the bonds between cations and anions together form a three-dimensional network.

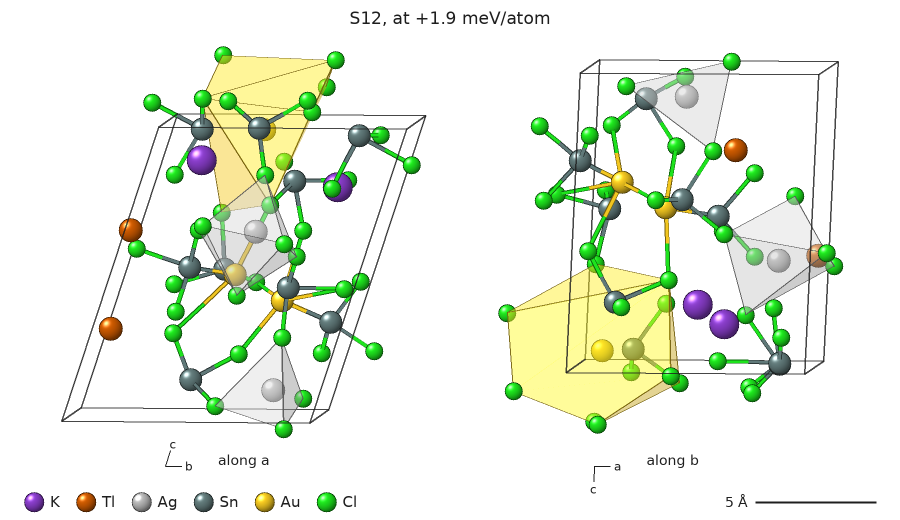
S12, at +1.9 meV/atom, seen along a (left) and along b (right), with its conventional cell outlined. Polyhedra are drawn round Ag and Au where four to nine neighbours enclose it, and the bonds of K and Tl are left out.

S13, with 45 atoms in the cell that was calculated:
P1; a 10.149, b 10.517, c 12.789, α 105.6, β 91.2, γ 96.7
K 0.408 0.165 0.127
K 0.403 0.048 0.712
Tl 0.181 0.661 0.386
Tl 0.744 0.926 0.366
Ag 0.104 0.117 0.341
Ag 0.454 0.655 0.040
Sn 0.791 0.113 0.021
Sn 0.900 0.385 0.499
Sn 0.000 0.884 0.720
Sn 0.594 0.706 0.584
Sn 0.746 0.419 0.873
Sn 0.797 0.512 0.201
Sn 0.143 0.400 0.991
Sn 0.095 0.834 0.063
Sn 0.455 0.296 0.501
Au 0.891 0.360 0.027
Au 0.667 0.464 0.548
Au 0.831 0.673 0.660
Cl 0.573 0.078 0.926
Cl 0.829 0.887 0.939
Cl 0.695 0.062 0.180
Cl 0.603 0.402 0.259
Cl 0.960 0.336 0.311
Cl 0.959 0.175 0.516
Cl 0.105 0.520 0.567
Cl 0.138 0.916 0.573
Cl 0.183 0.892 0.845
Cl 0.501 0.698 0.409
Cl 0.670 0.938 0.619
Cl 0.403 0.730 0.682
Cl 0.302 0.282 0.634
Cl 0.663 0.261 0.705
Cl 0.584 0.565 0.861
Cl 0.686 0.689 0.154
Cl 0.917 0.537 0.791
Cl 0.859 0.652 0.386
Cl 0.965 0.109 0.782
Cl 0.297 0.247 0.924
Cl 0.289 0.506 0.153
Cl 0.232 0.557 0.898
Cl 0.342 0.870 0.118
Cl 0.049 0.864 0.271
Cl 0.098 0.084 0.113
Cl 0.462 0.062 0.432
Cl 0.298 0.307 0.359
K has 7 or 9 Cl at 3.07–3.69 Å; Tl has 7 or 8 Cl at 3.14–3.74 Å; Ag has 5 Cl at 2.56–2.97 Å; Sn has 3 Cl at 2.34–2.64 Å; Au has 1 to 8 Cl at 2.67–4.27 Å (uncounted ones from 3.45); Sn–Au contacts of 2.57 Å.
Volume 28.98 Å³/atom. Energy +2.3 meV/atom.
By those neighbours, the K polyhedra share edges with one another and form isolated groups; the Tl polyhedra share corners and edges with one another and form chains; no two Ag share an anion; no two Sn share an anion; the Au polyhedra share corners with one another and form chains. All the bonds between cations and anions together form a three-dimensional network.

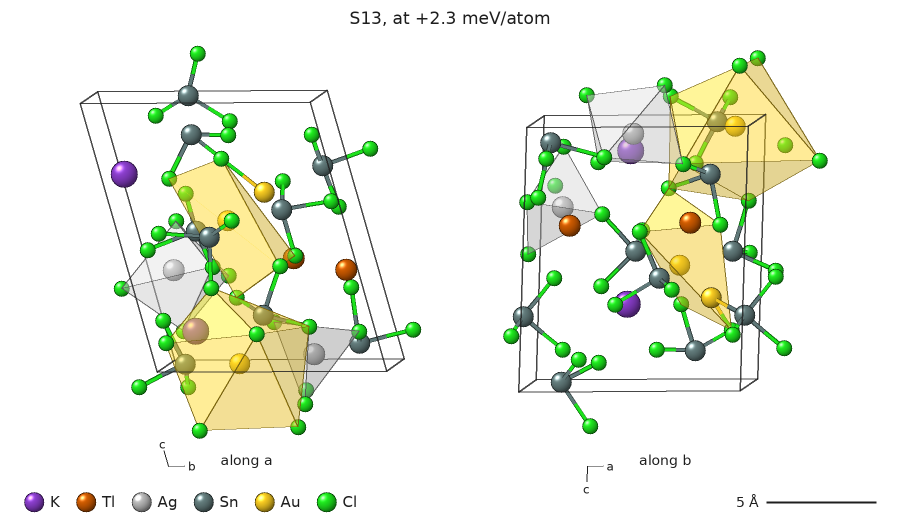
S13, at +2.3 meV/atom, seen along a (left) and along b (right), with its conventional cell outlined. Polyhedra are drawn round Ag and Au where four to nine neighbours enclose it, and the bonds of K and Tl are left out.

S14, with 45 atoms in the cell that was calculated:
P1; a 10.117, b 10.663, c 12.817, α 107.6, β 90.7, γ 97.9
K 0.398 0.065 0.710
K 0.480 0.791 0.245
Tl 0.998 0.002 0.338
Tl 0.411 0.187 0.143
Ag 0.161 0.514 0.358
Ag 0.564 0.762 0.916
Sn 0.794 0.119 0.040
Sn 0.893 0.399 0.522
Sn 0.997 0.891 0.696
Sn 0.582 0.703 0.550
Sn 0.758 0.405 0.882
Sn 0.831 0.551 0.212
Sn 0.149 0.393 0.011
Sn 0.122 0.812 0.026
Sn 0.442 0.296 0.507
Au 0.896 0.366 0.044
Au 0.654 0.469 0.531
Au 0.833 0.679 0.621
Cl 0.583 0.108 0.939
Cl 0.810 0.887 0.944
Cl 0.685 0.063 0.192
Cl 0.618 0.510 0.290
Cl 0.938 0.319 0.330
Cl 0.944 0.215 0.569
Cl 0.106 0.534 0.576
Cl 0.130 0.956 0.564
Cl 0.184 0.884 0.808
Cl 0.373 0.705 0.457
Cl 0.686 0.885 0.496
Cl 0.508 0.812 0.727
Cl 0.313 0.316 0.660
Cl 0.654 0.259 0.712
Cl 0.571 0.528 0.934
Cl 0.785 0.753 0.179
Cl 0.883 0.559 0.803
Cl 0.955 0.665 0.383
Cl 0.945 0.101 0.794
Cl 0.288 0.230 0.932
Cl 0.297 0.481 0.179
Cl 0.236 0.546 0.919
Cl 0.382 0.875 0.038
Cl 0.161 0.779 0.213
Cl 0.101 0.060 0.123
Cl 0.442 0.062 0.453
Cl 0.265 0.280 0.375
K has 8 or 9 Cl at 3.09–3.66 Å; Tl has 7 or 8 Cl at 3.12–3.72 Å (uncounted ones from 3.78); Ag has 4 or 6 Cl at 2.59–2.90 Å; Sn has 3 Cl at 2.33–2.61 Å; Au has 2 to 9 Cl at 3.04–4.33 Å (uncounted ones from 3.87); Sn–Au contacts of 2.53–2.61 Å.
Volume 28.97 Å³/atom. Energy +2.4 meV/atom.
By those neighbours, the K polyhedra share corners with one another and form isolated groups; the Tl polyhedra share edges with one another and form isolated groups; no two Ag share an anion; no two Sn share an anion; the Au polyhedra share corners with one another and form isolated groups. All the bonds between cations and anions together form a three-dimensional network.

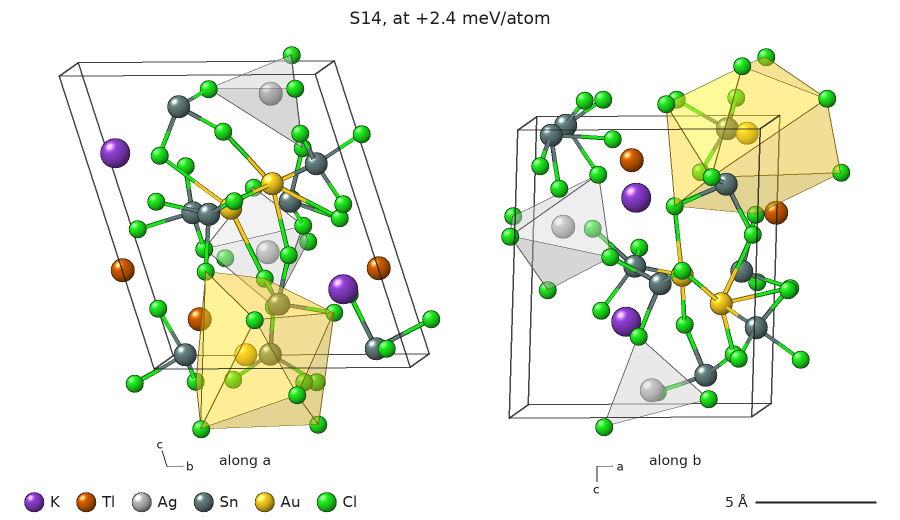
S14, at +2.4 meV/atom, seen along a (left) and along b (right), with its conventional cell outlined. Polyhedra are drawn round Ag and Au where four to nine neighbours enclose it, and the bonds of K and Tl are left out.

S25, with 45 atoms in the cell that was calculated:
P1; a 10.027, b 10.629, c 12.929, α 107.9, β 91.0, γ 98.0
K 0.393 0.209 0.147
K 0.409 0.065 0.733
Tl 0.521 0.800 0.005
Tl 0.718 0.934 0.391
Ag 0.158 0.583 0.376
Ag 0.045 0.751 0.937
Sn 0.806 0.117 0.029
Sn 0.902 0.387 0.495
Sn 0.012 0.889 0.698
Sn 0.107 0.975 0.257
Sn 0.572 0.690 0.598
Sn 0.767 0.405 0.862
Sn 0.791 0.527 0.202
Sn 0.147 0.430 0.021
Sn 0.449 0.288 0.516
Au 0.886 0.368 0.030
Au 0.664 0.460 0.541
Au 0.841 0.676 0.628
Cl 0.564 0.087 0.954
Cl 0.815 0.889 0.916
Cl 0.721 0.049 0.183
Cl 0.623 0.418 0.292
Cl 0.960 0.345 0.309
Cl 0.955 0.185 0.512
Cl 0.116 0.530 0.559
Cl 0.167 0.911 0.565
Cl 0.178 0.906 0.843
Cl 0.436 0.687 0.443
Cl 0.658 0.922 0.632
Cl 0.416 0.727 0.733
Cl 0.307 0.298 0.660
Cl 0.679 0.240 0.695
Cl 0.595 0.536 0.855
Cl 0.640 0.680 0.182
Cl 0.933 0.529 0.779
Cl 0.910 0.683 0.370
Cl 0.978 0.112 0.767
Cl 0.300 0.278 0.946
Cl 0.279 0.522 0.195
Cl 0.247 0.591 0.938
Cl 0.329 0.929 0.186
Cl 0.992 0.748 0.126
Cl 0.080 0.085 0.113
Cl 0.455 0.053 0.465
Cl 0.282 0.276 0.376
K has 7 or 9 Cl at 3.07–3.60 Å; Tl has 6 or 8 Cl at 3.08–3.47 Å; Ag has 5 Cl at 2.52–2.95 Å; Sn has 3 Cl at 2.34–2.58 Å; Au has 2 to 12 Cl at 3.05–4.49 Å (uncounted ones from 3.75); Sn–Au contacts of 2.54–2.58 Å.
Volume 28.79 Å³/atom. Energy +3.2 meV/atom.
By those neighbours, the K polyhedra share edges with one another and form isolated groups; the Tl polyhedra share edges with one another and form isolated groups; no two Ag share an anion; no two Sn share an anion; the Au polyhedra share corners with one another and form chains. All the bonds between cations and anions together form a three-dimensional network.

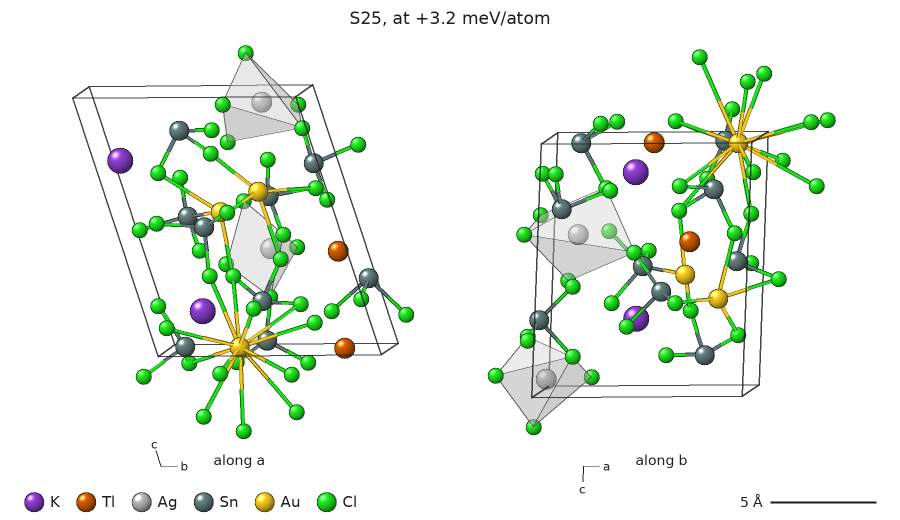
S25, at +3.2 meV/atom, seen along a (left) and along b (right), with its conventional cell outlined. Polyhedra are drawn round Ag, and the bonds of K and Tl are left out.

S35, with 45 atoms in the cell that was calculated:
P1; a 9.977, b 10.793, c 12.798, α 102.9, β 97.3, γ 96.0
K 0.439 0.127 0.167
K 0.372 0.130 0.773
Tl 0.026 0.093 0.404
Tl 0.523 0.737 0.889
Ag 0.180 0.702 0.406
Ag 0.479 0.652 0.182
Sn 0.813 0.089 0.030
Sn 0.959 0.478 0.541
Sn 0.035 0.879 0.713
Sn 0.646 0.782 0.548
Sn 0.726 0.376 0.856
Sn 0.801 0.492 0.183
Sn 0.131 0.399 0.015
Sn 0.119 0.812 0.095
Sn 0.458 0.322 0.474
Au 0.877 0.328 0.021
Au 0.640 0.517 0.534
Au 0.856 0.684 0.622
Cl 0.563 0.053 0.956
Cl 0.834 0.882 0.920
Cl 0.766 0.021 0.189
Cl 0.700 0.655 0.099
Cl 0.914 0.346 0.359
Cl 0.987 0.310 0.628
Cl 0.197 0.554 0.537
Cl 0.168 0.927 0.579
Cl 0.223 0.866 0.843
Cl 0.470 0.747 0.396
Cl 0.771 0.962 0.513
Cl 0.513 0.870 0.679
Cl 0.303 0.250 0.580
Cl 0.660 0.223 0.687
Cl 0.499 0.430 0.856
Cl 0.590 0.435 0.247
Cl 0.806 0.568 0.803
Cl 0.895 0.662 0.342
Cl 0.019 0.096 0.789
Cl 0.319 0.280 0.008
Cl 0.227 0.556 0.187
Cl 0.195 0.536 0.902
Cl 0.377 0.834 0.094
Cl 0.184 0.880 0.301
Cl 0.113 0.046 0.109
Cl 0.536 0.126 0.403
Cl 0.283 0.307 0.325
K has 8 or 9 Cl at 3.06–3.57 Å; Tl has 8 or 9 Cl at 3.07–3.78 Å; Ag has 5 or 6 Cl at 2.56–3.02 Å; Sn has 3 Cl at 2.34–2.56 Å; Au has 0 to 7 Cl at 2.93–4.16 Å (uncounted ones from 3.61); Sn–Au contacts of 2.54–2.61 Å.
Volume 29.34 Å³/atom. Energy +4.4 meV/atom.
By those neighbours, the K polyhedra share edges with one another and form isolated groups; no two Tl share an anion; the Ag polyhedra share edges with one another and form isolated groups; no two Sn share an anion; the Au polyhedra share corners with one another and form isolated groups. All the bonds between cations and anions together form isolated groups and a three-dimensional network.

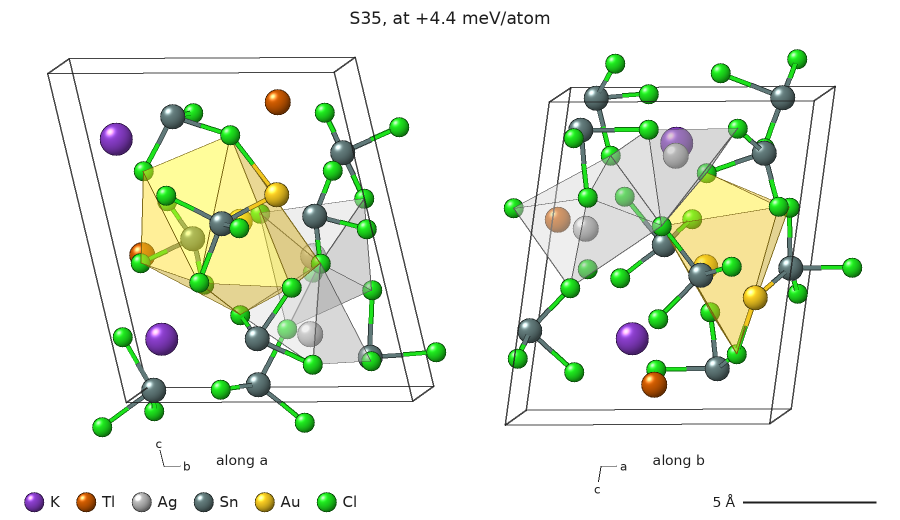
S35, at +4.4 meV/atom, seen along a (left) and along b (right), with its conventional cell outlined. Polyhedra are drawn round Ag and Au where four to nine neighbours enclose it, and the bonds of K and Tl are left out.

S153, with 45 atoms in the cell that was calculated:
P1; a 9.871, b 11.379, c 11.974, α 79.6, β 84.5, γ 77.4
K 0.231 0.843 0.658
K 0.087 0.687 0.076
Tl 0.578 0.034 0.780
Tl 0.362 0.908 0.217
Ag 0.938 0.186 0.436
Ag 0.762 0.101 0.203
Sn 0.978 0.082 0.911
Sn 0.755 0.823 0.456
Sn 0.535 0.692 0.931
Sn 0.690 0.403 0.627
Sn 0.415 0.315 0.065
Sn 0.305 0.223 0.474
Sn 0.295 0.571 0.397
Sn 0.081 0.481 0.800
Sn 0.735 0.430 0.192
Au 0.587 0.460 0.016
Au 0.100 0.254 0.807
Au 0.754 0.596 0.513
Cl 0.733 0.121 0.974
Cl 0.740 0.404 0.819
Cl 0.923 0.241 0.214
Cl 0.563 0.980 0.499
Cl 0.486 0.157 0.229
Cl 0.802 0.190 0.636
Cl 0.312 0.835 0.927
Cl 0.275 0.110 0.681
Cl 0.345 0.172 0.969
Cl 0.464 0.360 0.663
Cl 0.406 0.723 0.464
Cl 0.584 0.760 0.732
Cl 0.199 0.392 0.161
Cl 0.267 0.554 0.861
Cl 0.414 0.629 0.204
Cl 0.064 0.351 0.497
Cl 0.859 0.557 0.260
Cl 0.053 0.631 0.632
Cl 0.094 0.729 0.327
Cl 0.044 0.972 0.096
Cl 0.203 0.058 0.417
Cl 0.913 0.587 0.923
Cl 0.740 0.878 0.254
Cl 0.962 0.908 0.830
Cl 0.630 0.356 0.376
Cl 0.638 0.832 0.005
Cl 0.917 0.937 0.493
K has 9 Cl at 3.09–3.69 Å; Tl has 8 or 9 Cl at 3.14–3.81 Å (uncounted ones from 3.81); Ag has 4 or 5 Cl at 2.52–2.84 Å; Sn has 3 Cl at 2.37–2.60 Å; Au has 2 or 5 Cl at 2.66–3.68 Å (uncounted ones from 3.59); Sn–Au contacts of 2.54–2.61 Å.
Volume 28.64 Å³/atom. Energy +9.9 meV/atom.
By those neighbours, the K polyhedra share faces with one another and form isolated groups; the Tl polyhedra share corners with one another and form isolated groups; the Ag polyhedra share corners with one another and form isolated groups; no two Sn share an anion; no two Au share an anion. All the bonds between cations and anions together form a three-dimensional network.

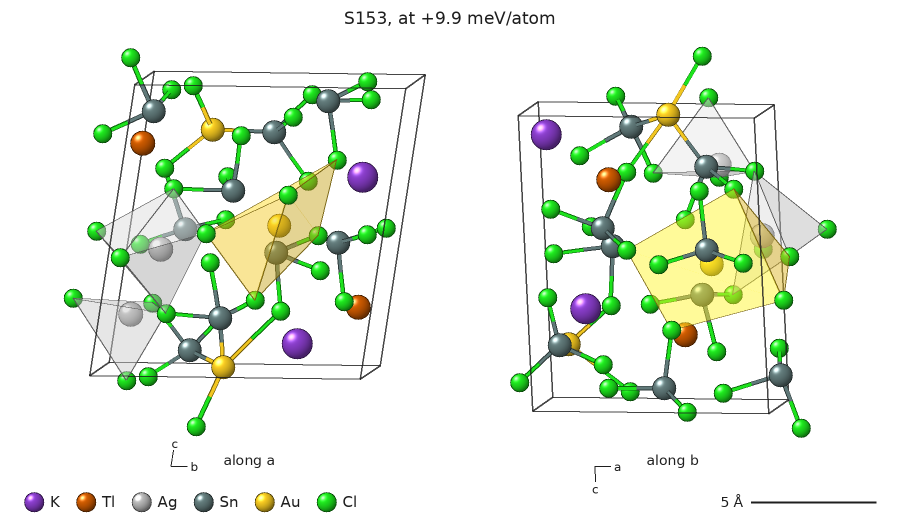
S153, at +9.9 meV/atom, seen along a (left) and along b (right), with its conventional cell outlined. Polyhedra are drawn round Ag and Au where four to nine neighbours enclose it, and the bonds of K and Tl are left out.

S168, with 45 atoms in the cell that was calculated:
P1; a 9.586, b 11.491, c 12.035, α 82.3, β 84.6, γ 79.9
K 0.238 0.837 0.658
K 0.049 0.718 0.074
Tl 0.604 0.013 0.791
Tl 0.355 0.896 0.240
Ag 0.933 0.165 0.457
Ag 0.697 0.117 0.224
Sn 0.986 0.093 0.933
Sn 0.751 0.819 0.465
Sn 0.538 0.694 0.939
Sn 0.654 0.416 0.620
Sn 0.397 0.325 0.055
Sn 0.306 0.209 0.502
Sn 0.249 0.578 0.387
Sn 0.081 0.490 0.798
Sn 0.731 0.436 0.197
Au 0.575 0.472 0.025
Au 0.099 0.266 0.824
Au 0.745 0.597 0.513
Cl 0.736 0.124 0.996
Cl 0.707 0.380 0.812
Cl 0.886 0.241 0.246
Cl 0.540 0.959 0.506
Cl 0.428 0.182 0.228
Cl 0.706 0.208 0.593
Cl 0.329 0.847 0.935
Cl 0.283 0.101 0.699
Cl 0.369 0.171 0.947
Cl 0.405 0.411 0.645
Cl 0.402 0.706 0.457
Cl 0.594 0.748 0.740
Cl 0.152 0.391 0.099
Cl 0.254 0.594 0.855
Cl 0.350 0.634 0.187
Cl 0.059 0.326 0.535
Cl 0.872 0.555 0.272
Cl 0.045 0.623 0.629
Cl 0.071 0.762 0.343
Cl 0.056 0.991 0.110
Cl 0.192 0.046 0.435
Cl 0.895 0.593 0.912
Cl 0.892 0.932 0.547
Cl 0.970 0.921 0.844
Cl 0.574 0.404 0.362
Cl 0.663 0.825 0.017
Cl 0.745 0.892 0.267
K has 10 Cl at 3.17–3.78 Å; Tl has 7 or 9 Cl at 3.18–3.77 Å (uncounted ones from 3.82); Ag has 4 or 5 Cl at 2.53–2.84 Å; Sn has 3 Cl at 2.37–2.57 Å; Au has 2 or 5 Cl at 2.84–3.72 Å (uncounted ones from 3.49); Sn–Au contacts of 2.54–2.60 Å.
Volume 28.67 Å³/atom. Energy +10.4 meV/atom.
By those neighbours, the K polyhedra share faces with one another and form isolated groups; no two Tl share an anion; the Ag polyhedra share corners with one another and form isolated groups; no two Sn share an anion; no two Au share an anion. All the bonds between cations and anions together form a three-dimensional network.

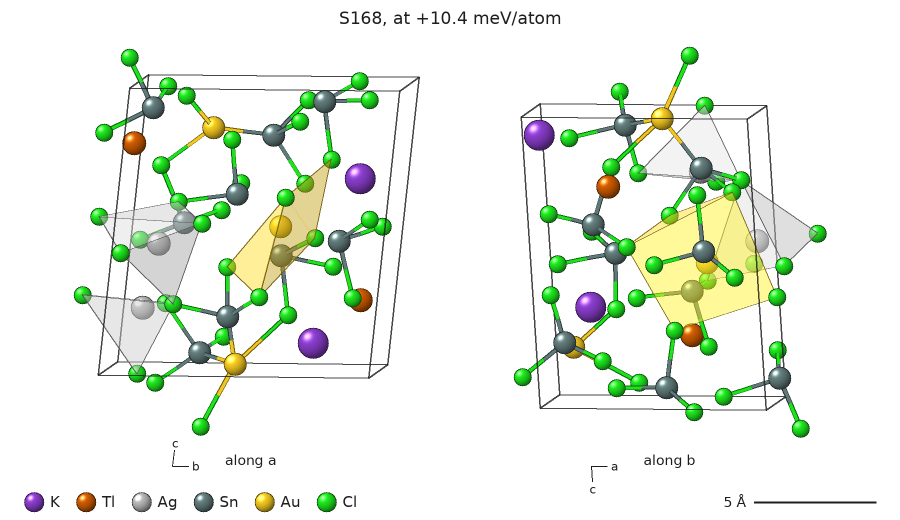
S168, at +10.4 meV/atom, seen along a (left) and along b (right), with its conventional cell outlined. Polyhedra are drawn round Ag and Au where four to nine neighbours enclose it, and the bonds of K and Tl are left out.

The lowest state's formation energy from the elements is -0.988 eV per atom. It lies at +78.9 meV/atom against the lowest mixture of the competing phases that were tried. At 0 K in this potential, K2Tl2Ag2Sn9Au3Cl27 is unstable against decomposition into AgCl, Tl2SnCl6, SnCl2, K2SnCl6 and AgAu3. In this potential, at 100, 200, 300 and 450 K K2Tl2Ag2Sn9Au3Cl27 is unstable, and would split into AgAu3, AgCl, K2SnCl6, SnCl2 and Tl2SnCl6; at 600 K it is unstable, and would split into AgAu, AgAu3, KSn2Cl5, Tl2SnCl6, TlSn2Cl5 and SnCl4 gas; at 750 K it is unstable, and would split into AgAu, AgAu3, KSn2Cl5, KSnCl3, TlSn2Cl5 and SnCl4 gas; at 900 K it is unstable, and would split into AgAu, AgAu3, KCl, KTl5Cl6, SnCl2 gas and SnCl4 gas.
